# The electronic structure of KRbNb3TlO9, state by state (part 1 of 2)

The nominal charges in KRbNb3TlO9 are K +1, Rb +1, Nb +5, Tl +1 and O -2. A search with a learned interatomic potential found its low states, of which a few were chosen to stand for the rest. The states were relaxed in DFT (VASP 6.6.1, r²SCAN+rVV10, PAW, a cutoff of 600 eV, no spin-orbit coupling and no U), keeping their symmetry. They were picked by the potential's energies, as the lowest states of the close polymorphs and of some unlike ones, with samples of the orderings, so some low states are left out. The relaxations used a coarser k-mesh than the final energies and bands. A structure is given by its space group, its conventional cell in Å and degrees, and one atom of each site, with its Wyckoff position and fractional coordinates. Wave vectors and meshes refer to the primitive cell that was calculated, which isn't always the one printed. An atom's neighbours are those within 1.2 times the distance of its nearest, with each distance scaled by the two atoms' covalent radii, and any within the sum of those radii.

F1-1, one ordering of polymorph F1, has 15 atoms in the cell that was calculated.
Its relaxation, from the learned potential's structure, with the volume in Å³/atom, the pressure in GPa, the largest force in eV/Å and the energy in meV/atom above the last step's:
14.559 +1.25 0.267 +0.84
14.616 +0.06 0.084 +0.04
14.618 -0.02 0.018 0.00
Relaxed:
Pm; a 4.052, b 3.939, c 13.809, α 90.0, β 95.8, γ 90.0
K 1a 0.977 0.000 0.985
Rb 1b 0.698 0.500 0.484
Nb 1b 0.544 0.500 0.137
Nb 1a 0.231 0.000 0.652
Nb 1b 0.451 0.500 0.841
Tl 1a 0.110 0.000 0.293
O 1b 0.004 0.500 0.127
O 1a 0.497 0.000 0.123
O 1b 0.554 0.500 0.271
O 1a 0.784 0.000 0.657
O 1a 0.230 0.000 0.521
O 1b 0.306 0.500 0.684
O 1b 0.896 0.500 0.839
O 1a 0.379 0.000 0.816
O 1b 0.450 0.500 0.975
K has 12 O at 2.70–3.19 Å; Rb has 8 O at 2.82–3.33 Å; Nb has 6 O at 1.81–2.27 Å; Tl has 9 O at 2.70–3.23 Å.
By those neighbours, the K polyhedra share corners and faces with one another and form sheets; the Rb polyhedra share corners, edges and faces with one another and form sheets; the Nb polyhedra share corners and edges with one another and form sheets; the Tl polyhedra share corners and faces with one another and form sheets. All the bonds between cations and anions together form a three-dimensional network.

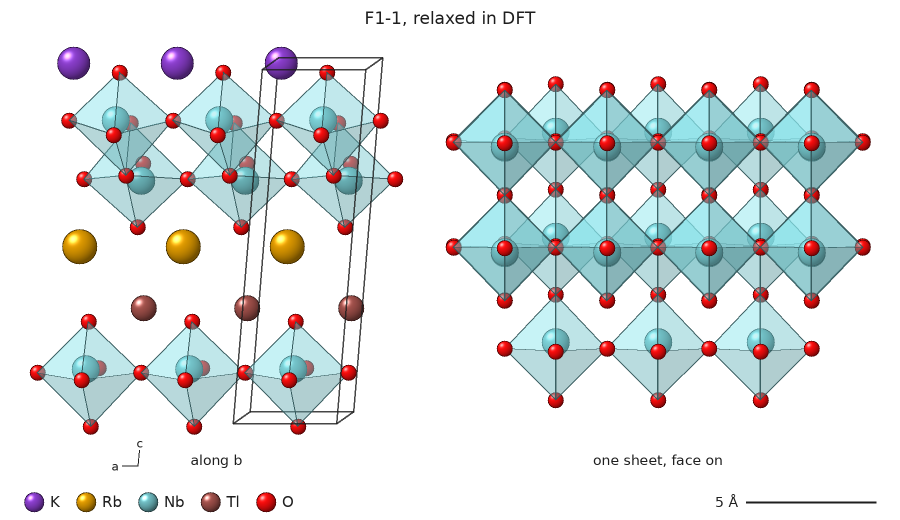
F1-1, relaxed in DFT, seen along b (left) and as one sheet, face on (right), with its conventional cell outlined. Polyhedra are drawn round Nb, and the bonds of K, Rb and Tl are left out.

Volume 14.62 Å³/atom. Energy +7.0 meV/atom above DFT's lowest, where the learned potential had 0.0 above its own lowest of these.
On the final k-mesh, 6×6×2, the largest force is 0.038 eV/Å.
The gap is 2.42 eV, and the smallest direct one 3.32 eV.
The valence top lies at D, and is 66% O p and 28% Tl s. Its inverse masses along x, y and z are 1.09, 2.06 and 0.13 per electron mass.
The conduction bottom lies at Γ, and is 84% Nb d and 12% O p. Its inverse masses along x, y and z are 2.11, 1.68 and 0.00 per electron mass.
The relaxation and the bands in r²SCAN+rVV10 took 4.15 CPU core-hours.
In our DFT code, on that code's own k-mesh, r²SCAN without rVV10 gives a gap of 2.62 eV and the hybrid with 22.1% exact exchange 4.09 eV. That share is 1/ε∞, with ε∞ = 4.52 from r²SCAN's linear response for a separately relaxed structure of the compound. Adding the shift gives 3.89 eV.
The bands nearest the valence top, in eV from it:
Γ: -1.63 -1.59 -1.54 -1.50 -1.35 -1.33 -1.21 -1.13 2.42 2.63 2.95 3.36 3.58 3.94 4.24 4.40
Z: -1.92 -1.71 -1.51 -1.43 -1.32 -1.31 -1.16 -0.01 3.34 3.64 3.80 3.81 4.02 4.16 4.39 4.68
D: -1.82 -1.69 -1.55 -1.49 -1.39 -1.33 -1.18 0.00 3.33 3.58 3.81 3.90 4.00 4.13 4.40 4.68
B: -1.63 -1.56 -1.54 -1.49 -1.36 -1.33 -1.24 -1.10 2.42 2.63 2.96 3.34 3.57 4.00 4.20 4.39
A: -1.92 -1.85 -1.67 -1.60 -1.53 -0.77 -0.56 -0.04 3.31 3.72 4.12 4.38 4.48 4.72 4.99 4.99
E: -1.63 -1.39 -1.01 -0.73 -0.69 -0.43 -0.42 -0.41 4.03 4.03 4.44 4.51 5.09 5.26 5.34 5.59
C_2: -1.52 -1.35 -1.03 -0.73 -0.69 -0.43 -0.42 -0.42 4.05 4.13 4.33 4.48 5.07 5.25 5.35 5.60
Y_2: -1.92 -1.89 -1.67 -1.60 -1.47 -0.71 -0.62 -0.03 3.31 3.73 4.13 4.38 4.48 4.75 4.99 4.99
0.25 of the way from Γ to Z: -1.64 -1.54 -1.51 -1.41 -1.32 -1.28 -1.15 -1.14 2.65 2.80 3.07 3.32 3.54 3.99 4.11 4.28
0.5 of the way from Γ to Z: -1.61 -1.59 -1.53 -1.35 -1.31 -1.27 -1.16 -0.85 3.07 3.30 3.32 3.48 3.59 4.06 4.22 4.24
0.75 of the way from Γ to Z: -1.83 -1.65 -1.55 -1.36 -1.33 -1.28 -1.16 -0.29 3.25 3.53 3.74 3.85 4.07 4.10 4.30 4.45
0.25 of the way from Z to D: -1.91 -1.71 -1.51 -1.43 -1.32 -1.32 -1.16 -0.01 3.34 3.63 3.80 3.83 4.02 4.16 4.39 4.68
0.5 of the way from Z to D: -1.90 -1.70 -1.50 -1.45 -1.35 -1.32 -1.17 0.00 3.33 3.61 3.80 3.85 4.01 4.15 4.39 4.68
0.75 of the way from Z to D: -1.87 -1.69 -1.51 -1.49 -1.38 -1.32 -1.18 0.00 3.33 3.59 3.81 3.88 4.00 4.13 4.40 4.68
0.25 of the way from D to B: -1.79 -1.62 -1.53 -1.51 -1.35 -1.31 -1.16 -0.28 3.23 3.54 3.71 3.91 4.06 4.11 4.18 4.49
0.5 of the way from D to B: -1.61 -1.59 -1.52 -1.43 -1.33 -1.31 -1.13 -0.85 3.07 3.29 3.31 3.50 3.60 4.00 4.20 4.25
0.75 of the way from D to B: -1.61 -1.55 -1.50 -1.42 -1.32 -1.29 -1.23 -1.06 2.65 2.80 3.07 3.31 3.53 4.02 4.09 4.25
0.25 of the way from B to Γ: -1.63 -1.57 -1.54 -1.49 -1.36 -1.33 -1.24 -1.11 2.42 2.63 2.96 3.35 3.57 3.99 4.21 4.39
0.5 of the way from B to Γ: -1.63 -1.58 -1.54 -1.49 -1.35 -1.33 -1.23 -1.11 2.42 2.63 2.96 3.35 3.57 3.97 4.22 4.39
0.75 of the way from B to Γ: -1.63 -1.58 -1.54 -1.50 -1.35 -1.33 -1.22 -1.13 2.42 2.63 2.95 3.36 3.58 3.95 4.23 4.40
0.25 of the way from Γ to A: -1.71 -1.63 -1.57 -1.52 -1.48 -1.38 -1.19 -1.02 2.69 2.88 3.18 3.52 3.65 4.03 4.35 4.42
0.5 of the way from Γ to A: -1.84 -1.72 -1.62 -1.61 -1.42 -1.06 -0.91 -0.71 3.12 3.49 3.73 3.90 4.00 4.31 4.55 4.65
0.75 of the way from Γ to A: -1.91 -1.83 -1.66 -1.61 -1.49 -0.83 -0.62 -0.30 3.27 4.04 4.10 4.20 4.26 4.60 4.72 4.81
0.25 of the way from A to E: -1.86 -1.62 -1.55 -1.45 -1.35 -0.75 -0.56 -0.18 3.15 3.83 4.21 4.41 4.49 4.69 4.81 5.00
0.5 of the way from A to E: -1.55 -1.26 -1.15 -1.02 -0.93 -0.74 -0.54 -0.47 3.31 3.88 4.18 4.43 4.75 4.87 4.97 5.02
0.75 of the way from A to E: -1.48 -1.36 -1.01 -0.83 -0.73 -0.54 -0.49 -0.45 3.78 4.02 4.33 4.41 5.02 5.16 5.23 5.39
0.25 of the way from E to Z: -1.45 -1.38 -0.95 -0.80 -0.77 -0.58 -0.56 -0.55 3.87 4.04 4.32 4.47 4.86 5.06 5.22 5.38
0.5 of the way from E to Z: -1.35 -1.27 -1.07 -1.03 -0.97 -0.94 -0.88 -0.57 3.48 4.01 4.11 4.37 4.43 4.60 4.87 4.93
0.75 of the way from E to Z: -1.64 -1.60 -1.53 -1.50 -1.26 -1.23 -1.06 -0.17 3.29 3.76 3.90 4.03 4.13 4.38 4.45 4.74
0.25 of the way from Z to C_2: -1.64 -1.61 -1.53 -1.50 -1.23 -1.22 -1.08 -0.17 3.31 3.77 3.90 3.96 4.13 4.43 4.45 4.72
0.5 of the way from Z to C_2: -1.35 -1.24 -1.08 -1.03 -0.97 -0.93 -0.90 -0.57 3.54 4.01 4.05 4.33 4.44 4.58 4.87 5.00
0.75 of the way from Z to C_2: -1.36 -1.35 -0.98 -0.80 -0.76 -0.57 -0.56 -0.55 3.96 4.05 4.22 4.45 4.84 5.04 5.22 5.38
0.25 of the way from C_2 to Y_2: -1.50 -1.21 -1.07 -0.84 -0.71 -0.54 -0.49 -0.46 3.79 4.11 4.25 4.38 5.00 5.16 5.19 5.37
0.5 of the way from C_2 to Y_2: -1.60 -1.20 -1.15 -1.06 -0.92 -0.73 -0.57 -0.45 3.32 3.88 4.21 4.41 4.75 4.84 4.96 5.07
0.75 of the way from C_2 to Y_2: -1.77 -1.62 -1.54 -1.48 -1.33 -0.70 -0.61 -0.17 3.16 3.83 4.25 4.37 4.49 4.72 4.81 4.99
0.25 of the way from Y_2 to Γ: -1.90 -1.86 -1.66 -1.61 -1.45 -0.79 -0.66 -0.29 3.27 4.04 4.11 4.22 4.25 4.59 4.79 4.81
0.5 of the way from Y_2 to Γ: -1.84 -1.74 -1.62 -1.61 -1.41 -1.06 -0.87 -0.74 3.12 3.49 3.72 3.91 4.01 4.34 4.55 4.58
0.75 of the way from Y_2 to Γ: -1.71 -1.63 -1.57 -1.52 -1.48 -1.38 -1.18 -1.02 2.69 2.88 3.18 3.52 3.65 4.04 4.33 4.43
The density of states per eV and atom, smeared by 0.1 eV, against the energy in eV from the valence top. An orbital's share counts only what lies in the atoms' spheres. Energies with no states are left out. Columns: total, O p, Nb d, Tl s.
-5.8: 0.11 0.05 0.02 0.01
-5.6: 0.49 0.23 0.08 0.03
-5.4: 0.51 0.21 0.07 0.06
-5.2: 0.53 0.25 0.08 0.03
-5.0: 0.65 0.32 0.11 0.02
-4.8: 0.57 0.28 0.09 0.02
-4.6: 0.62 0.32 0.09 0.01
-4.4: 0.45 0.23 0.06 0.00
-4.2: 0.56 0.29 0.08 0.00
-4.0: 0.64 0.33 0.08 0.00
-3.8: 0.58 0.31 0.07 0.00
-3.6: 0.53 0.28 0.06 0.00
-3.4: 0.47 0.25 0.06 0.00
-3.2: 0.72 0.39 0.08 0.01
-3.0: 0.93 0.51 0.10 0.01
-2.8: 0.88 0.49 0.08 0.02
-2.6: 0.90 0.53 0.07 0.02
-2.4: 0.81 0.49 0.06 0.01
-2.2: 0.92 0.58 0.05 0.01
-2.0: 0.75 0.48 0.03 0.01
-1.8: 0.82 0.55 0.03 0.01
-1.6: 1.00 0.69 0.03 0.01
-1.4: 1.37 0.97 0.03 0.01
-1.2: 0.86 0.60 0.02 0.03
-1.0: 0.55 0.39 0.01 0.02
-0.8: 0.60 0.44 0.01 0.02
-0.6: 0.53 0.37 0.01 0.03
-0.4: 0.22 0.15 0.00 0.02
-0.2: 0.06 0.03 0.00 0.01
0.0: 0.03 0.02 0.00 0.01
2.4: 0.02 0.00 0.01 0.00
2.6: 0.02 0.00 0.01 0.00
2.8: 0.07 0.01 0.04 0.00
3.0: 0.13 0.02 0.08 0.00
3.2: 0.35 0.04 0.20 0.00
3.4: 0.33 0.04 0.18 0.00
3.6: 0.41 0.06 0.22 0.00
3.8: 0.47 0.07 0.25 0.00
4.0: 0.70 0.11 0.38 0.00
4.2: 0.80 0.12 0.42 0.00
4.4: 0.81 0.13 0.40 0.00
4.6: 0.73 0.12 0.33 0.00
4.8: 0.68 0.12 0.30 0.01
5.0: 0.52 0.09 0.25 0.00
5.2: 0.45 0.08 0.21 0.00
5.4: 0.34 0.06 0.15 0.00
5.6: 0.22 0.04 0.09 0.00
5.8: 0.14 0.03 0.04 0.00
6.0: 0.15 0.02 0.04 0.00
6.2: 0.23 0.03 0.05 0.00
6.4: 0.26 0.03 0.09 0.00
6.6: 0.29 0.03 0.11 0.00
6.8: 0.33 0.04 0.13 0.00
7.0: 0.30 0.04 0.13 0.00
7.2: 0.25 0.03 0.12 0.00
7.4: 0.28 0.03 0.10 0.00
7.6: 0.40 0.06 0.16 0.00
7.8: 0.45 0.07 0.18 0.00
8.0: 0.50 0.07 0.17 0.00
8.2: 0.26 0.04 0.07 0.00

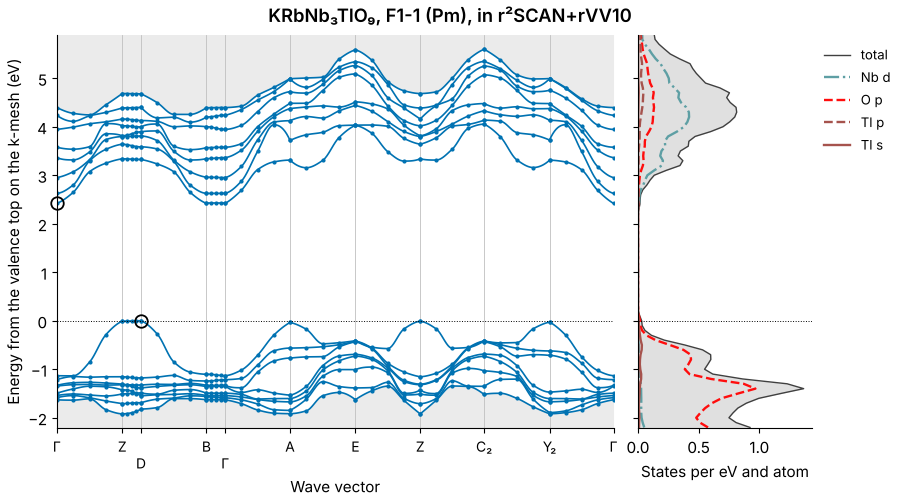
Bands and density of states of F1-1, in its cell of 15 atoms. The gap is 2.42 eV and indirect. The valence top lies at D with most weight on O p, and the conduction bottom at Γ with most on Nb d. Dots are calculated levels and lines join them in order of energy; only 16 bands round the valence top were kept, and any others lie in the grey areas. Rings mark the band edges.

F1-162, an ordering of polymorph F1, has 60 atoms in the cell that was calculated.
Relaxed:
P1; a 8.088, b 8.851, c 14.355, α 73.1, β 84.3, γ 62.8
K 0.633 0.755 0.987
K 0.653 0.601 0.294
K 0.382 0.256 0.988
K 0.133 0.756 0.988
Rb 0.404 0.099 0.303
Rb 0.156 0.601 0.304
Rb 0.024 0.256 0.485
Rb 0.885 0.256 0.985
Nb 0.762 0.927 0.142
Nb 0.924 0.924 0.652
Nb 0.986 0.580 0.840
Nb 0.512 0.431 0.142
Nb 0.672 0.426 0.650
Nb 0.735 0.080 0.839
Nb 0.266 0.927 0.143
Nb 0.423 0.925 0.650
Nb 0.484 0.580 0.840
Nb 0.013 0.429 0.144
Nb 0.172 0.425 0.650
Nb 0.236 0.079 0.839
Tl 0.896 0.100 0.294
Tl 0.783 0.760 0.489
Tl 0.536 0.254 0.490
Tl 0.283 0.756 0.488
O 0.030 0.932 0.133
O 0.653 0.185 0.128
O 0.779 0.857 0.274
O 0.648 0.923 0.653
O 0.883 0.996 0.519
O 0.018 0.660 0.680
O 0.760 0.585 0.836
O 0.889 0.845 0.811
O 0.018 0.515 0.973
O 0.778 0.436 0.130
O 0.404 0.687 0.123
O 0.538 0.366 0.274
O 0.398 0.423 0.652
O 0.640 0.488 0.516
O 0.768 0.161 0.680
O 0.511 0.082 0.835
O 0.640 0.344 0.811
O 0.766 0.011 0.973
O 0.528 0.935 0.126
O 0.156 0.186 0.128
O 0.298 0.854 0.274
O 0.149 0.923 0.653
O 0.391 0.986 0.517
O 0.518 0.659 0.680
O 0.260 0.582 0.835
O 0.390 0.844 0.810
O 0.513 0.515 0.973
O 0.277 0.435 0.131
O 0.904 0.687 0.124
O 0.026 0.368 0.276
O 0.896 0.424 0.653
O 0.133 0.496 0.518
O 0.268 0.160 0.679
O 0.013 0.079 0.835
O 0.139 0.344 0.811
O 0.269 0.011 0.973
K has 9 or 11 O at 2.69–3.16 Å (uncounted ones from 3.25); Rb has 8 to 12 O at 2.77–3.26 Å; Nb has 5 or 6 O at 1.81–2.25 Å (uncounted ones from 2.32); Tl has 8 or 9 O at 2.67–3.18 Å.
By those neighbours, the K polyhedra share corners and faces with one another and form sheets; the Rb polyhedra share corners, edges and faces with one another and form sheets; the Nb polyhedra share corners and edges with one another and form sheets; the Tl polyhedra share corners, edges and faces with one another and form sheets. All the bonds between cations and anions together form a three-dimensional network.
Volume 14.57 Å³/atom. Energy +12.9 meV/atom above DFT's lowest, where the learned potential had +6.1 above its own lowest of these.
On the final k-mesh, 3×3×2, the largest force is 0.036 eV/Å.
The gap is 2.66 eV, and the smallest direct one 2.79 eV.
The valence top lies at k = (0.000, 0.333, 0.000) in the calculated cell's axes, and is 75% O p and 20% Tl s. Its inverse masses along x, y and z are 1.30, -0.53 and 0.06 per electron mass.
The conduction bottom lies at k = (0.000, 0.000, 0.500) in the calculated cell's axes, and is 84% Nb d and 11% O p. Its inverse masses along x, y and z are 2.27, 1.91 and 0.03 per electron mass.
The relaxation and the bands in r²SCAN+rVV10 took 97.82 CPU core-hours.
In our DFT code, on that code's own k-mesh, r²SCAN without rVV10 gives a gap of 2.64 eV and the hybrid with 22.1% exact exchange 4.23 eV. That share is 1/ε∞, with ε∞ = 4.52 from r²SCAN's linear response for a separately relaxed structure of the compound. Adding the shift gives 4.25 eV.
The r²SCAN and hybrid runs together took 9.87 CPU core-hours.

F1-2, an ordering of polymorph F1, has 60 atoms in the cell that was calculated.
Its relaxation, from the learned potential's structure, with the volume in Å³/atom, the pressure in GPa, the largest force in eV/Å and the energy in meV/atom above the last step's:
14.551 +1.23 0.266 +0.84
14.605 +0.08 0.086 +0.04
14.607 -0.02 0.023 0.00
Relaxed:
P1; a 8.095, b 8.853, c 14.386, α 73.0, β 84.3, γ 62.8
K 0.632 0.756 0.985
K 0.383 0.257 0.985
K 0.133 0.756 0.985
K 0.882 0.257 0.985
Rb 0.908 0.094 0.302
Rb 0.773 0.758 0.484
Rb 0.517 0.263 0.484
Rb 0.023 0.260 0.485
Nb 0.763 0.930 0.139
Nb 0.921 0.926 0.650
Nb 0.984 0.580 0.840
Nb 0.514 0.428 0.139
Nb 0.673 0.424 0.653
Nb 0.735 0.079 0.840
Nb 0.262 0.931 0.136
Nb 0.423 0.925 0.652
Nb 0.484 0.580 0.841
Nb 0.011 0.430 0.138
Nb 0.171 0.426 0.652
Nb 0.235 0.080 0.840
Tl 0.638 0.608 0.293
Tl 0.395 0.101 0.293
Tl 0.286 0.751 0.490
Tl 0.146 0.602 0.293
O 0.029 0.934 0.127
O 0.655 0.186 0.123
O 0.789 0.859 0.272
O 0.647 0.925 0.655
O 0.887 0.997 0.518
O 0.015 0.660 0.682
O 0.761 0.581 0.839
O 0.889 0.843 0.814
O 0.018 0.513 0.974
O 0.779 0.435 0.127
O 0.406 0.687 0.123
O 0.538 0.363 0.272
O 0.396 0.425 0.656
O 0.635 0.496 0.521
O 0.768 0.160 0.682
O 0.511 0.081 0.838
O 0.639 0.343 0.814
O 0.769 0.011 0.974
O 0.530 0.935 0.127
O 0.155 0.187 0.122
O 0.288 0.865 0.270
O 0.147 0.922 0.655
O 0.390 0.987 0.521
O 0.519 0.659 0.684
O 0.261 0.581 0.838
O 0.389 0.843 0.814
O 0.517 0.512 0.975
O 0.279 0.434 0.128
O 0.907 0.686 0.124
O 0.039 0.358 0.272
O 0.897 0.422 0.656
O 0.140 0.490 0.521
O 0.268 0.159 0.683
O 0.011 0.081 0.838
O 0.139 0.343 0.814
O 0.268 0.012 0.974
K has 12 O at 2.69–3.22 Å; Rb has 8 or 9 O at 2.79–3.32 Å; Nb has 6 O at 1.81–2.28 Å; Tl has 7 to 9 O at 2.67–3.21 Å (uncounted ones from 3.21).
By those neighbours, the K polyhedra share corners and faces with one another and form sheets; the Rb polyhedra share corners, edges and faces with one another and form sheets; the Nb polyhedra share corners and edges with one another and form sheets; the Tl polyhedra share corners, edges and faces with one another and form sheets. All the bonds between cations and anions together form a three-dimensional network.

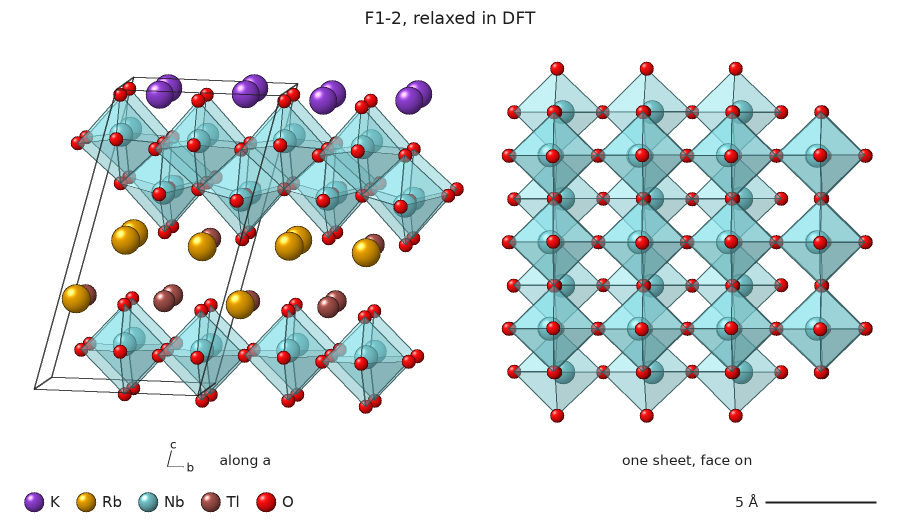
F1-2, relaxed in DFT, seen along a (left) and as one sheet, face on (right), with its conventional cell outlined. Polyhedra are drawn round Nb, and the bonds of K, Rb and Tl are left out.

Volume 14.61 Å³/atom. Energy +7.2 meV/atom above DFT's lowest, where the learned potential had +0.7 above its own lowest of these.
On the final k-mesh, 3×3×2, the largest force is 0.037 eV/Å.
The gap is 2.55 eV, and direct to within 0.005 eV.
The valence top lies at k = (0.000, 0.000, 0.000) in the calculated cell's axes, and is 67% O p and 27% Tl s. Its inverse masses along x, y and z are 0.82, 0.25 and 0.13 per electron mass.
The conduction bottom lies at k = (0.000, 0.000, 0.500) in the calculated cell's axes, and is 84% Nb d and 12% O p. Its inverse masses along x, y and z are 2.18, 1.82 and 0.01 per electron mass.
The relaxation and the bands in r²SCAN+rVV10 took 63.08 CPU core-hours.
In our DFT code, on that code's own k-mesh, r²SCAN without rVV10 gives a gap of 2.57 eV and the hybrid with 22.1% exact exchange 4.04 eV. That share is 1/ε∞, with ε∞ = 4.52 from r²SCAN's linear response for a separately relaxed structure of the compound. Adding the shift gives 4.02 eV.
The r²SCAN and hybrid runs together took 11.43 CPU core-hours.
The density of states per eV and atom, smeared by 0.1 eV, against the energy in eV from the valence top. An orbital's share counts only what lies in the atoms' spheres. Energies with no states are left out. Columns: total, O p, Nb d.
-5.8: 0.03 0.02 0.01
-5.6: 0.29 0.14 0.05
-5.4: 0.48 0.21 0.07
-5.2: 0.55 0.25 0.09
-5.0: 0.62 0.30 0.10
-4.8: 0.55 0.27 0.09
-4.6: 0.56 0.29 0.09
-4.4: 0.57 0.29 0.09
-4.2: 0.51 0.26 0.07
-4.0: 0.58 0.30 0.08
-3.8: 0.57 0.30 0.07
-3.6: 0.59 0.31 0.07
-3.4: 0.55 0.29 0.06
-3.2: 0.71 0.38 0.08
-3.0: 0.83 0.46 0.09
-2.8: 0.85 0.48 0.08
-2.6: 0.82 0.48 0.07
-2.4: 0.89 0.53 0.07
-2.2: 0.85 0.52 0.06
-2.0: 0.76 0.48 0.03
-1.8: 0.82 0.54 0.03
-1.6: 0.92 0.63 0.03
-1.4: 1.11 0.78 0.03
-1.2: 1.17 0.83 0.02
-1.0: 0.76 0.53 0.01
-0.8: 0.60 0.42 0.01
-0.6: 0.55 0.40 0.01
-0.4: 0.36 0.24 0.01
-0.2: 0.16 0.11 0.00
0.0: 0.05 0.03 0.00
2.6: 0.02 0.00 0.01
2.8: 0.02 0.00 0.01
3.0: 0.11 0.01 0.07
3.2: 0.18 0.02 0.10
3.4: 0.33 0.04 0.18
3.6: 0.39 0.05 0.21
3.8: 0.53 0.07 0.29
4.0: 0.61 0.09 0.32
4.2: 0.71 0.11 0.36
4.4: 0.79 0.13 0.39
4.6: 0.78 0.13 0.39
4.8: 0.70 0.12 0.34
5.0: 0.61 0.11 0.30
5.2: 0.46 0.09 0.23
5.4: 0.37 0.07 0.17
5.6: 0.25 0.05 0.11
5.8: 0.15 0.03 0.04
6.0: 0.17 0.03 0.04

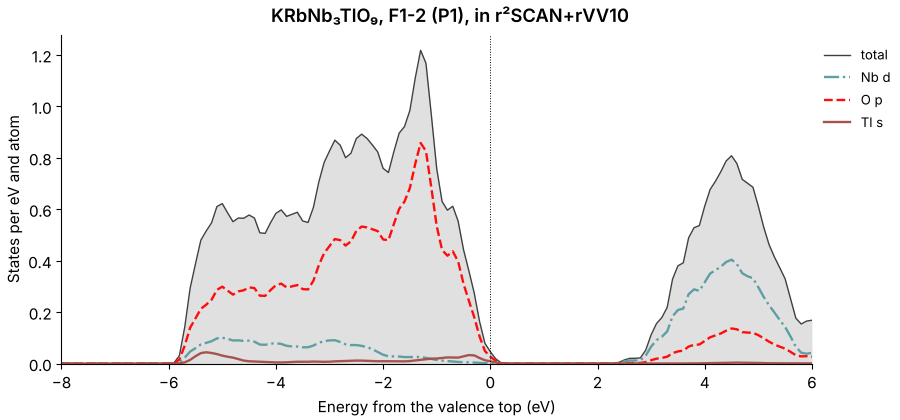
Density of states of F1-2, smeared by 0.1 eV. The gap on the k-mesh is 2.55 eV. The valence top has most weight on O p, and the conduction bottom on Nb d. No bands along a path were calculated for this cell of 60 atoms.

F1-20, an ordering of polymorph F1, has 15 atoms in the cell that was calculated.
Its relaxation, from the learned potential's structure, with the volume in Å³/atom, the pressure in GPa, the largest force in eV/Å and the energy in meV/atom above the last step's:
14.531 +1.21 0.253 +0.90
14.586 +0.08 0.094 +0.06
14.588 -0.03 0.024 +0.01
14.584 +0.01 0.013 0.00
Relaxed:
Pm; a 4.037, b 3.931, c 13.860, α 90.0, β 95.9, γ 90.0
K 1b 0.022 0.500 0.012
Rb 1b 0.910 0.500 0.698
Nb 1a 0.457 0.000 0.859
Nb 1b 0.768 0.500 0.349
Nb 1a 0.551 0.000 0.160
Tl 1a 0.321 0.000 0.509
O 1a 0.991 0.000 0.873
O 1b 0.496 0.500 0.877
O 1a 0.430 0.000 0.727
O 1b 0.218 0.500 0.348
O 1b 0.761 0.500 0.482
O 1a 0.694 0.000 0.321
O 1a 0.103 0.000 0.165
O 1b 0.623 0.500 0.190
O 1a 0.547 0.000 0.028
K has 11 O at 2.69–3.08 Å; Rb has 9 O at 2.82–3.25 Å; Nb has 5 or 6 O at 1.82–2.25 Å (uncounted ones from 2.34); Tl has 8 O at 2.70–3.14 Å.
By those neighbours, the K polyhedra share corners and faces with one another and form sheets; the Rb polyhedra share corners and faces with one another and form sheets; the Nb polyhedra share corners and edges with one another and form sheets; the Tl polyhedra share corners, edges and faces with one another and form sheets. All the bonds between cations and anions together form a three-dimensional network.

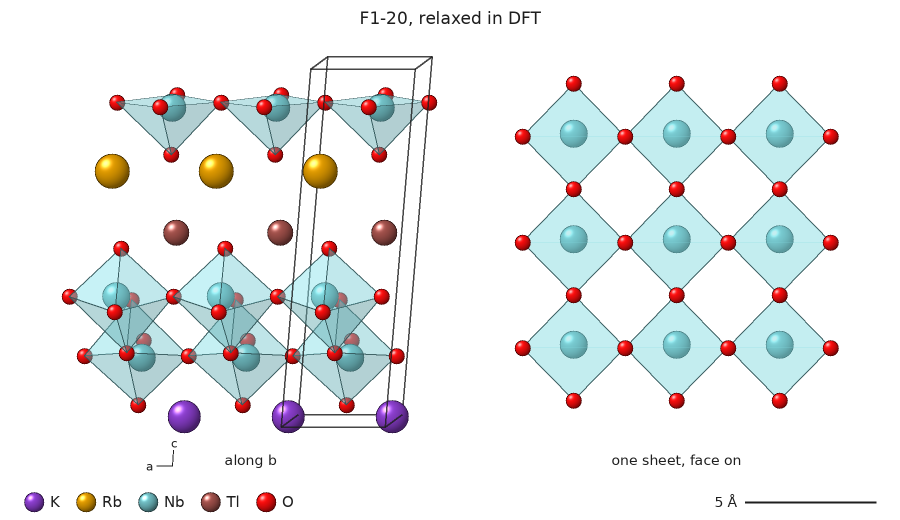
F1-20, relaxed in DFT, seen along b (left) and as one sheet, face on (right), with its conventional cell outlined. Polyhedra are drawn round Nb, and the bonds of K, Rb and Tl are left out.

Volume 14.58 Å³/atom. Energy +8.8 meV/atom above DFT's lowest, where the learned potential had +2.5 above its own lowest of these.
On the final k-mesh, 6×6×2, the largest force is 0.031 eV/Å.
The gap is 2.42 eV, and the smallest direct one 3.33 eV.
The valence top lies at E, and is 99% O p. Its inverse masses along x, y and z are 1.00, 0.83 and 0.00 per electron mass.
The conduction bottom lies at B, and is 80% Nb d and 16% O p. Its inverse masses along x, y and z are 2.09, 1.30 and 0.02 per electron mass.
The relaxation and the bands in r²SCAN+rVV10 took 6.64 CPU core-hours.
In our DFT code, on that code's own k-mesh, r²SCAN without rVV10 gives a gap of 2.60 eV and the hybrid with 22.1% exact exchange 4.33 eV. That share is 1/ε∞, with ε∞ = 4.52 from r²SCAN's linear response for a separately relaxed structure of the compound. Adding the shift gives 4.14 eV.
The bands nearest the valence top, in eV from it:
Γ: -1.75 -1.74 -1.68 -1.49 -1.42 -1.26 -1.11 -0.92 2.42 2.56 2.71 3.45 3.80 3.99 4.20 4.23
Z: -1.74 -1.68 -1.64 -1.55 -1.47 -1.43 -0.88 -0.34 3.36 3.43 3.58 3.72 3.77 4.15 4.49 4.58
D: -1.75 -1.71 -1.65 -1.56 -1.48 -1.44 -0.89 -0.38 3.41 3.43 3.55 3.72 3.76 4.14 4.46 4.60
B: -1.75 -1.71 -1.67 -1.46 -1.41 -1.30 -1.11 -0.92 2.42 2.56 2.71 3.49 3.88 3.99 4.02 4.22
A: -1.85 -1.72 -1.63 -1.46 -1.40 -1.12 -0.59 -0.16 3.25 3.72 3.84 4.40 4.75 4.82 4.83 4.97
E: -1.69 -1.24 -1.05 -0.74 -0.74 -0.61 -0.50 0.00 3.68 3.95 4.18 4.82 5.04 5.23 5.24 5.30
C_2: -1.59 -1.24 -1.14 -0.73 -0.71 -0.62 -0.50 0.00 3.68 3.94 4.18 4.79 4.96 5.14 5.42 5.42
Y_2: -1.85 -1.69 -1.61 -1.46 -1.35 -1.15 -0.60 -0.15 3.23 3.71 3.87 4.39 4.73 4.75 4.82 5.05
0.25 of the way from Γ to Z: -1.72 -1.59 -1.53 -1.42 -1.37 -1.23 -1.22 -0.91 2.61 2.83 2.88 3.49 3.66 3.81 3.91 4.27
0.5 of the way from Γ to Z: -1.74 -1.63 -1.57 -1.43 -1.41 -1.20 -0.96 -0.96 2.95 3.10 3.38 3.46 3.75 3.88 3.99 4.28
0.75 of the way from Γ to Z: -1.70 -1.66 -1.61 -1.50 -1.45 -1.39 -0.88 -0.56 3.12 3.46 3.56 3.63 4.02 4.17 4.29 4.43
0.25 of the way from Z to D: -1.74 -1.68 -1.64 -1.55 -1.47 -1.43 -0.88 -0.35 3.37 3.43 3.57 3.72 3.77 4.15 4.49 4.58
0.5 of the way from Z to D: -1.74 -1.69 -1.64 -1.56 -1.47 -1.44 -0.88 -0.36 3.38 3.43 3.56 3.72 3.77 4.15 4.48 4.59
0.75 of the way from Z to D: -1.74 -1.70 -1.65 -1.56 -1.47 -1.44 -0.89 -0.37 3.40 3.43 3.56 3.72 3.76 4.14 4.47 4.60
0.25 of the way from D to B: -1.72 -1.69 -1.61 -1.50 -1.45 -1.41 -0.89 -0.58 3.14 3.43 3.59 3.65 3.98 4.08 4.38 4.45
0.5 of the way from D to B: -1.75 -1.64 -1.56 -1.45 -1.43 -1.20 -0.96 -0.95 2.97 3.10 3.41 3.46 3.74 3.86 3.95 4.26
0.75 of the way from D to B: -1.70 -1.59 -1.51 -1.43 -1.37 -1.26 -1.20 -0.91 2.61 2.83 2.88 3.53 3.68 3.79 3.92 4.15
0.25 of the way from B to Γ: -1.75 -1.71 -1.67 -1.47 -1.42 -1.29 -1.11 -0.92 2.42 2.56 2.71 3.48 3.86 3.99 4.05 4.22
0.5 of the way from B to Γ: -1.75 -1.72 -1.68 -1.48 -1.42 -1.27 -1.11 -0.92 2.42 2.56 2.71 3.47 3.83 3.99 4.12 4.22
0.75 of the way from B to Γ: -1.75 -1.73 -1.68 -1.49 -1.42 -1.26 -1.11 -0.92 2.42 2.56 2.71 3.45 3.81 3.99 4.18 4.22
0.25 of the way from Γ to A: -1.79 -1.72 -1.66 -1.50 -1.30 -1.24 -1.22 -1.09 2.70 2.87 2.97 3.57 3.92 4.02 4.25 4.27
0.5 of the way from Γ to A: -1.85 -1.68 -1.49 -1.44 -1.37 -1.18 -1.09 -0.85 3.30 3.39 3.66 4.00 4.14 4.20 4.39 4.52
0.75 of the way from Γ to A: -1.86 -1.69 -1.60 -1.44 -1.40 -1.12 -0.67 -0.45 3.65 3.69 3.76 4.25 4.49 4.60 4.67 4.76
0.25 of the way from A to E: -1.84 -1.78 -1.41 -1.36 -1.19 -1.03 -0.58 -0.28 3.26 3.67 3.90 4.42 4.64 4.74 4.79 4.84
0.5 of the way from A to E: -1.62 -1.48 -1.14 -1.03 -0.99 -0.62 -0.54 -0.51 3.22 3.72 4.22 4.53 4.63 4.75 4.89 5.03
0.75 of the way from A to E: -1.60 -1.31 -1.00 -0.83 -0.81 -0.69 -0.51 -0.12 3.48 3.86 4.26 4.72 4.97 4.99 5.17 5.18
0.25 of the way from E to Z: -1.58 -1.23 -1.06 -0.83 -0.82 -0.70 -0.62 -0.14 3.66 3.84 4.05 4.67 4.87 5.04 5.10 5.18
0.5 of the way from E to Z: -1.45 -1.28 -1.28 -1.15 -0.93 -0.81 -0.78 -0.56 3.50 3.62 3.90 4.10 4.48 4.72 4.72 4.93
0.75 of the way from E to Z: -1.79 -1.78 -1.44 -1.42 -1.26 -1.17 -0.86 -0.47 3.32 3.51 3.64 3.75 4.19 4.21 4.53 4.66
0.25 of the way from Z to C_2: -1.79 -1.78 -1.42 -1.41 -1.25 -1.17 -0.85 -0.48 3.33 3.51 3.63 3.75 4.19 4.19 4.54 4.67
0.5 of the way from Z to C_2: -1.41 -1.29 -1.27 -1.15 -0.95 -0.80 -0.80 -0.56 3.50 3.61 3.90 4.08 4.45 4.67 4.78 4.98
0.75 of the way from Z to C_2: -1.48 -1.22 -1.15 -0.81 -0.81 -0.70 -0.62 -0.14 3.65 3.84 4.05 4.68 4.75 5.01 5.19 5.28
0.25 of the way from C_2 to Y_2: -1.55 -1.31 -1.08 -0.83 -0.77 -0.70 -0.51 -0.12 3.49 3.86 4.25 4.68 4.91 4.97 5.21 5.25
0.5 of the way from C_2 to Y_2: -1.65 -1.39 -1.14 -1.07 -0.99 -0.64 -0.53 -0.51 3.22 3.73 4.21 4.47 4.63 4.75 4.92 5.02
0.75 of the way from C_2 to Y_2: -1.82 -1.74 -1.38 -1.30 -1.24 -1.04 -0.60 -0.28 3.24 3.68 3.90 4.40 4.63 4.72 4.78 4.82
0.25 of the way from Y_2 to Γ: -1.86 -1.67 -1.59 -1.44 -1.37 -1.13 -0.68 -0.45 3.64 3.66 3.77 4.25 4.50 4.53 4.65 4.87
0.5 of the way from Y_2 to Γ: -1.85 -1.67 -1.49 -1.44 -1.37 -1.17 -1.06 -0.86 3.31 3.38 3.66 3.93 4.15 4.25 4.39 4.51
0.75 of the way from Y_2 to Γ: -1.79 -1.72 -1.66 -1.52 -1.31 -1.22 -1.21 -1.09 2.70 2.86 2.97 3.55 3.92 4.02 4.26 4.26
The density of states per eV and atom, smeared by 0.1 eV, against the energy in eV from the valence top. An orbital's share counts only what lies in the atoms' spheres. Energies with no states are left out. Columns: total, O p, Nb d.
-6.2: 0.02 0.01 0.00
-6.0: 0.23 0.10 0.03
-5.8: 0.29 0.13 0.04
-5.6: 0.44 0.19 0.06
-5.4: 0.42 0.20 0.06
-5.2: 0.44 0.23 0.08
-5.0: 0.47 0.24 0.08
-4.8: 0.57 0.29 0.09
-4.6: 0.55 0.28 0.09
-4.4: 0.46 0.23 0.06
-4.2: 0.53 0.28 0.07
-4.0: 0.56 0.29 0.07
-3.8: 0.53 0.27 0.06
-3.6: 0.77 0.41 0.09
-3.4: 0.88 0.47 0.10
-3.2: 0.75 0.41 0.08
-3.0: 0.79 0.44 0.08
-2.8: 0.85 0.49 0.08
-2.6: 0.91 0.54 0.07
-2.4: 0.76 0.47 0.05
-2.2: 0.77 0.49 0.04
-2.0: 0.80 0.53 0.03
-1.8: 0.96 0.66 0.03
-1.6: 0.97 0.68 0.02
-1.4: 0.91 0.63 0.02
-1.2: 0.88 0.61 0.02
-1.0: 0.78 0.56 0.01
-0.8: 0.70 0.48 0.01
-0.6: 0.39 0.27 0.01
-0.4: 0.16 0.12 0.00
-0.2: 0.09 0.06 0.00
0.0: 0.02 0.02 0.00
2.4: 0.02 0.00 0.01
2.6: 0.04 0.00 0.02
2.8: 0.07 0.01 0.04
3.0: 0.14 0.02 0.08
3.2: 0.28 0.03 0.14
3.4: 0.49 0.06 0.26
3.6: 0.61 0.09 0.34
3.8: 0.61 0.08 0.33
4.0: 0.50 0.08 0.25
4.2: 0.64 0.11 0.31
4.4: 0.88 0.15 0.43
4.6: 0.73 0.13 0.35
4.8: 0.66 0.12 0.31
5.0: 0.55 0.10 0.27
5.2: 0.43 0.07 0.20
5.4: 0.30 0.05 0.13
5.6: 0.15 0.03 0.06
5.8: 0.15 0.02 0.04
6.0: 0.18 0.02 0.04
6.2: 0.23 0.02 0.07
6.4: 0.21 0.02 0.06
6.6: 0.31 0.03 0.13
6.8: 0.27 0.03 0.11
7.0: 0.29 0.03 0.13
7.2: 0.23 0.03 0.10
7.4: 0.34 0.04 0.14
7.6: 0.44 0.07 0.19
7.8: 0.44 0.07 0.18
8.0: 0.36 0.06 0.12
8.2: 0.32 0.04 0.09
8.4: 0.27 0.04 0.07

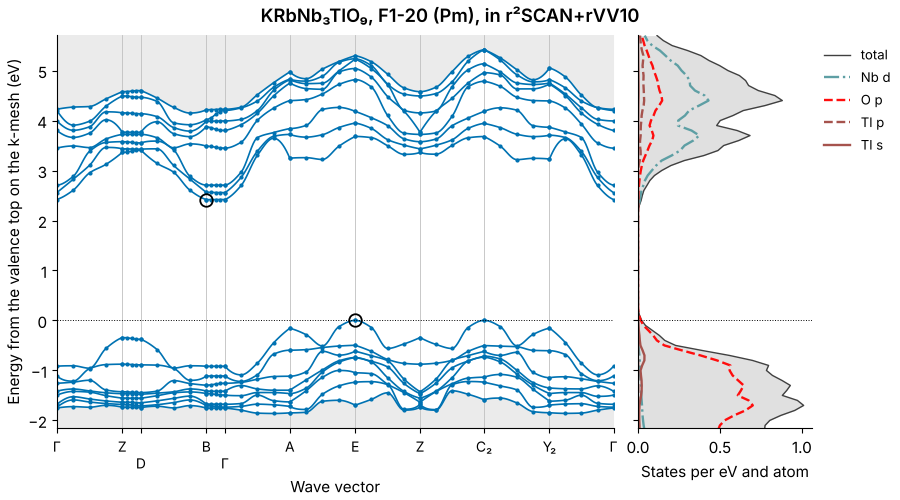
Bands and density of states of F1-20, in its cell of 15 atoms. The gap is 2.42 eV and indirect. The valence top lies at E with most weight on O p, and the conduction bottom at B with most on Nb d. Dots are calculated levels and lines join them in order of energy; only 16 bands round the valence top were kept, and any others lie in the grey areas. Rings mark the band edges.

F1-7, an ordering of polymorph F1, has 60 atoms in the cell that was calculated.
Its relaxation, from the learned potential's structure, with the volume in Å³/atom, the pressure in GPa, the largest force in eV/Å and the energy in meV/atom above the last step's:
14.537 +1.24 0.267 +0.84
14.596 +0.07 0.088 +0.05
14.596 -0.03 0.020 0.00
Relaxed:
P1; a 8.091, b 8.853, c 14.378, α 73.1, β 84.2, γ 62.8
K 0.633 0.757 0.985
K 0.381 0.258 0.985
K 0.132 0.757 0.985
K 0.882 0.258 0.985
Rb 0.779 0.756 0.484
Rb 0.522 0.264 0.485
Rb 0.402 0.098 0.301
Rb 0.020 0.259 0.484
Nb 0.761 0.931 0.138
Nb 0.923 0.925 0.651
Nb 0.985 0.580 0.841
Nb 0.511 0.430 0.139
Nb 0.673 0.425 0.653
Nb 0.735 0.080 0.840
Nb 0.262 0.932 0.138
Nb 0.423 0.926 0.651
Nb 0.485 0.581 0.841
Nb 0.012 0.430 0.140
Nb 0.173 0.425 0.652
Nb 0.235 0.080 0.840
Tl 0.901 0.100 0.293
Tl 0.641 0.602 0.293
Tl 0.280 0.754 0.489
Tl 0.142 0.610 0.294
O 0.028 0.936 0.127
O 0.654 0.188 0.123
O 0.784 0.866 0.272
O 0.647 0.924 0.655
O 0.887 0.994 0.520
O 0.017 0.660 0.682
O 0.761 0.581 0.838
O 0.889 0.844 0.814
O 0.017 0.513 0.975
O 0.778 0.436 0.128
O 0.405 0.687 0.123
O 0.536 0.361 0.272
O 0.397 0.424 0.656
O 0.636 0.497 0.521
O 0.769 0.160 0.683
O 0.511 0.082 0.838
O 0.639 0.344 0.814
O 0.768 0.013 0.974
O 0.528 0.936 0.126
O 0.154 0.188 0.124
O 0.289 0.861 0.270
O 0.148 0.923 0.654
O 0.393 0.989 0.518
O 0.519 0.660 0.683
O 0.261 0.582 0.838
O 0.390 0.844 0.814
O 0.517 0.513 0.975
O 0.277 0.436 0.127
O 0.905 0.689 0.123
O 0.036 0.365 0.272
O 0.898 0.423 0.655
O 0.142 0.488 0.520
O 0.269 0.159 0.682
O 0.011 0.081 0.838
O 0.139 0.343 0.814
O 0.267 0.012 0.974
K has 12 O at 2.70–3.22 Å; Rb has 8 or 9 O at 2.79–3.32 Å; Nb has 6 O at 1.81–2.27 Å; Tl has 8 or 9 O at 2.69–3.24 Å.
By those neighbours, the K polyhedra share corners and faces with one another and form sheets; the Rb polyhedra share corners, edges and faces with one another and form sheets; the Nb polyhedra share corners and edges with one another and form sheets; the Tl polyhedra share corners, edges and faces with one another and form sheets. All the bonds between cations and anions together form a three-dimensional network.

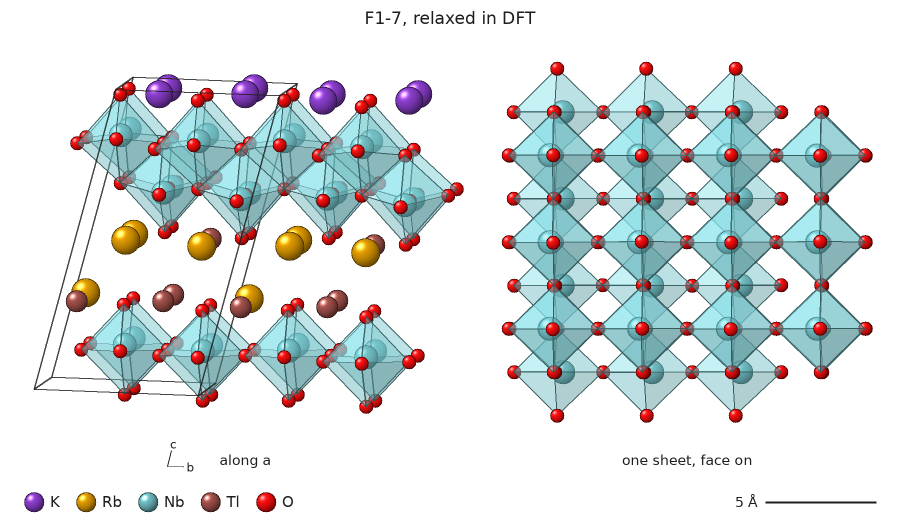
F1-7, relaxed in DFT, seen along a (left) and as one sheet, face on (right), with its conventional cell outlined. Polyhedra are drawn round Nb, and the bonds of K, Rb and Tl are left out.

Volume 14.60 Å³/atom. Energy +7.5 meV/atom above DFT's lowest, where the learned potential had +1.0 above its own lowest of these.
On the final k-mesh, 3×3×2, the largest force is 0.034 eV/Å.
The gap is 2.54 eV, and direct to within 0.005 eV.
The valence top lies at k = (0.000, 0.000, 0.000) in the calculated cell's axes, and is 68% O p and 27% Tl s. Its inverse masses along x, y and z are 0.84, 0.27 and 0.14 per electron mass.
The conduction bottom lies at k = (0.000, 0.000, 0.500) in the calculated cell's axes, and is 85% Nb d and 11% O p. Its inverse masses along x, y and z are 2.24, 1.83 and 0.01 per electron mass.
The relaxation and the bands in r²SCAN+rVV10 took 101.75 CPU core-hours.
In our DFT code, on that code's own k-mesh, r²SCAN without rVV10 gives a gap of 2.56 eV and the hybrid with 22.1% exact exchange 4.04 eV. That share is 1/ε∞, with ε∞ = 4.52 from r²SCAN's linear response for a separately relaxed structure of the compound. Adding the shift gives 4.02 eV.
The r²SCAN and hybrid runs together took 11.28 CPU core-hours.
The density of states per eV and atom, smeared by 0.1 eV, against the energy in eV from the valence top. An orbital's share counts only what lies in the atoms' spheres. Energies with no states are left out. Columns: total, O p, Nb d.
-5.8: 0.02 0.01 0.00
-5.6: 0.28 0.13 0.04
-5.4: 0.47 0.21 0.07
-5.2: 0.54 0.24 0.09
-5.0: 0.63 0.30 0.10
-4.8: 0.54 0.26 0.09
-4.6: 0.57 0.29 0.09
-4.4: 0.57 0.29 0.09
-4.2: 0.50 0.26 0.07
-4.0: 0.58 0.30 0.08
-3.8: 0.58 0.30 0.07
-3.6: 0.59 0.31 0.07
-3.4: 0.54 0.28 0.06
-3.2: 0.69 0.37 0.08
-3.0: 0.82 0.45 0.09
-2.8: 0.86 0.49 0.09
-2.6: 0.82 0.47 0.07
-2.4: 0.89 0.53 0.07
-2.2: 0.86 0.53 0.06
-2.0: 0.77 0.49 0.04
-1.8: 0.80 0.52 0.03
-1.6: 0.92 0.63 0.03
-1.4: 1.09 0.76 0.03
-1.2: 1.18 0.84 0.02
-1.0: 0.79 0.56 0.01
-0.8: 0.58 0.41 0.01
-0.6: 0.57 0.41 0.01
-0.4: 0.37 0.25 0.01
-0.2: 0.17 0.11 0.00
0.0: 0.05 0.03 0.00
2.4: 0.01 0.00 0.00
2.6: 0.02 0.00 0.01
2.8: 0.02 0.00 0.01
3.0: 0.11 0.01 0.07
3.2: 0.18 0.02 0.10
3.4: 0.32 0.04 0.18
3.6: 0.39 0.05 0.21
3.8: 0.55 0.07 0.30
4.0: 0.59 0.08 0.30
4.2: 0.69 0.11 0.36
4.4: 0.77 0.13 0.39
4.6: 0.82 0.14 0.40
4.8: 0.70 0.12 0.33
5.0: 0.60 0.11 0.30
5.2: 0.48 0.09 0.23
5.4: 0.38 0.07 0.17
5.6: 0.29 0.05 0.12
5.8: 0.17 0.03 0.05
6.0: 0.14 0.02 0.03

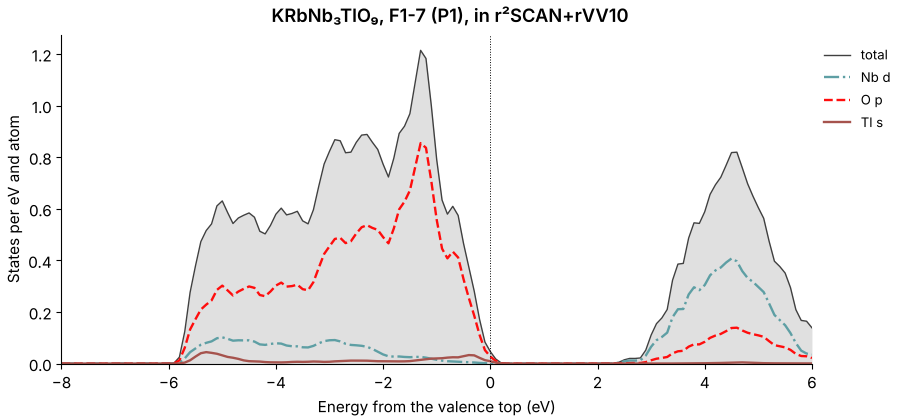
Density of states of F1-7, smeared by 0.1 eV. The gap on the k-mesh is 2.54 eV. The valence top has most weight on O p, and the conduction bottom on Nb d. No bands along a path were calculated for this cell of 60 atoms.

F1-SQS, a special quasirandom structure of polymorph F1, has 60 atoms in the cell that was calculated.
Relaxed:
P1; a 8.103, b 8.874, c 14.248, α 101.4, β 96.0, γ 117.2
K 0.319 0.056 0.609
K 0.933 0.400 0.299
K 0.040 0.900 0.802
K 0.536 0.901 0.803
Rb 0.178 0.897 0.294
Rb 0.677 0.895 0.295
Rb 0.821 0.061 0.616
Rb 0.570 0.556 0.616
Nb 0.468 0.227 0.954
Nb 0.504 0.076 0.147
Nb 0.130 0.226 0.455
Nb 0.220 0.731 0.958
Nb 0.252 0.572 0.147
Nb 0.885 0.730 0.459
Nb 0.968 0.227 0.956
Nb 0.003 0.075 0.147
Nb 0.630 0.226 0.455
Nb 0.720 0.731 0.957
Nb 0.752 0.572 0.146
Nb 0.381 0.730 0.459
Tl 0.278 0.403 0.801
Tl 0.071 0.551 0.612
Tl 0.781 0.405 0.801
Tl 0.435 0.402 0.300
O 0.335 0.810 0.119
O 0.429 0.152 0.820
O 0.638 0.492 0.983
O 0.481 0.968 0.440
O 0.222 0.069 0.141
O 0.546 0.145 0.282
O 0.245 0.229 0.958
O 0.359 0.221 0.442
O 0.180 0.289 0.588
O 0.082 0.309 0.117
O 0.193 0.673 0.825
O 0.389 0.995 0.986
O 0.230 0.471 0.442
O 0.972 0.567 0.140
O 0.287 0.639 0.281
O 0.995 0.731 0.959
O 0.110 0.721 0.444
O 0.939 0.800 0.593
O 0.835 0.809 0.119
O 0.932 0.151 0.822
O 0.137 0.492 0.984
O 0.982 0.968 0.440
O 0.725 0.074 0.142
O 0.037 0.143 0.282
O 0.744 0.228 0.957
O 0.860 0.222 0.444
O 0.668 0.287 0.588
O 0.584 0.309 0.116
O 0.691 0.674 0.823
O 0.888 0.995 0.987
O 0.734 0.471 0.442
O 0.473 0.571 0.139
O 0.792 0.637 0.281
O 0.496 0.731 0.960
O 0.611 0.723 0.449
O 0.426 0.799 0.593
K has 8 to 11 O at 2.68–3.15 Å; Rb has 9 or 12 O at 2.78–3.23 Å; Nb has 5 or 6 O at 1.81–2.26 Å (uncounted ones from 2.35); Tl has 8 to 11 O at 2.73–3.16 Å.
By those neighbours, the K polyhedra share corners and edges with one another and form chains; the Rb polyhedra share corners and faces with one another and form sheets; the Nb polyhedra share corners and edges with one another and form sheets; the Tl polyhedra share corners and edges with one another and form chains. All the bonds between cations and anions together form a three-dimensional network.
Volume 14.52 Å³/atom. Energy +24.6 meV/atom above DFT's lowest, where the learned potential had +16.9 above its own lowest of these.
On the final k-mesh, 4×3×2, the largest force is 0.036 eV/Å.
The gap is 2.14 eV, and the smallest direct one 2.15 eV.
The valence top lies at k = (0.000, 0.333, 0.000) in the calculated cell's axes, and is 48% O p, 45% Tl s and 4% Nb d. Its inverse masses along x, y and z are 0.36, 0.04 and 0.00 per electron mass.
The conduction bottom lies at k = (0.000, 0.000, 0.500) in the calculated cell's axes, and is 86% Nb d and 10% O p. Its inverse masses along x, y and z are 2.37, 1.88 and 0.00 per electron mass.
The relaxation and the bands in r²SCAN+rVV10 took 105.2 CPU core-hours.
In our DFT code, on that code's own k-mesh, r²SCAN without rVV10 gives a gap of 2.14 eV and the hybrid with 18.9% exact exchange 3.35 eV. That share is 1/ε∞, with ε∞ = 5.30 from r²SCAN's linear response for a separately relaxed structure of the compound. Adding the shift gives 3.34 eV.

F2-133, an ordering of polymorph F2, has 60 atoms in the cell that was calculated.
Its relaxation, from the learned potential's structure, with the volume in Å³/atom, the pressure in GPa, the largest force in eV/Å and the energy in meV/atom above the last step's:
13.290 +1.69 0.522 +6.04
13.370 +0.14 0.242 +1.18
13.378 +0.17 0.228 +0.23
13.394 +0.50 0.229 -0.54
13.442 +0.28 0.170 -0.95
13.461 -0.17 0.086 -1.16
13.445 -0.09 0.055 -1.27
13.423 -0.05 0.055 -1.30
13.423 +0.07 0.025 -1.31
13.423 +0.12 0.183 +0.81
13.372 +0.04 0.058 +0.05
13.362 +0.02 0.015 0.00
Relaxed:
P1; a 8.193, b 8.200, c 11.934, α 90.0, β 90.0, γ 90.3
Rb 0.693 0.807 0.640
Rb 0.193 0.807 0.305
Rb 0.693 0.807 0.305
K 0.695 0.305 0.974
K 0.194 0.305 0.973
K 0.695 0.305 0.306
K 0.195 0.305 0.307
Rb 0.693 0.307 0.639
Nb 0.453 0.543 0.140
Nb 0.453 0.048 0.472
Nb 0.453 0.545 0.807
Nb 0.454 0.050 0.139
Nb 0.453 0.546 0.471
Nb 0.454 0.048 0.808
Nb 0.954 0.050 0.140
Nb 0.953 0.545 0.472
Nb 0.954 0.048 0.808
Nb 0.953 0.544 0.140
Nb 0.953 0.048 0.472
Nb 0.953 0.545 0.807
Tl 0.197 0.803 0.974
Tl 0.698 0.803 0.975
Tl 0.197 0.803 0.640
Tl 0.197 0.302 0.639
O 0.433 0.071 0.306
O 0.435 0.318 0.140
O 0.180 0.071 0.141
O 0.435 0.068 0.640
O 0.438 0.820 0.472
O 0.680 0.066 0.471
O 0.432 0.562 0.974
O 0.437 0.319 0.809
O 0.180 0.069 0.809
O 0.433 0.564 0.306
O 0.437 0.822 0.141
O 0.680 0.071 0.141
O 0.435 0.565 0.640
O 0.437 0.319 0.470
O 0.181 0.067 0.470
O 0.432 0.074 0.973
O 0.437 0.820 0.807
O 0.680 0.067 0.808
O 0.932 0.564 0.306
O 0.937 0.822 0.141
O 0.680 0.556 0.140
O 0.932 0.565 0.640
O 0.934 0.320 0.469
O 0.181 0.561 0.470
O 0.932 0.074 0.973
O 0.935 0.821 0.808
O 0.680 0.560 0.808
O 0.932 0.071 0.306
O 0.935 0.318 0.140
O 0.181 0.556 0.140
O 0.932 0.068 0.640
O 0.936 0.821 0.471
O 0.680 0.561 0.471
O 0.931 0.562 0.974
O 0.934 0.319 0.810
O 0.181 0.560 0.809
K has 12 O at 2.72–3.03 Å; Rb has 12 O at 2.78–3.05 Å; Nb has 6 O at 1.85–2.29 Å; Tl has 12 O at 2.74–3.12 Å.
By those neighbours, the K polyhedra share corners and faces with one another and form chains; the Rb polyhedra share corners and faces with one another and form sheets; the Nb polyhedra share corners with one another and form a three-dimensional network; the Tl polyhedra share corners and faces with one another and form sheets. All the bonds between cations and anions together form a three-dimensional network.

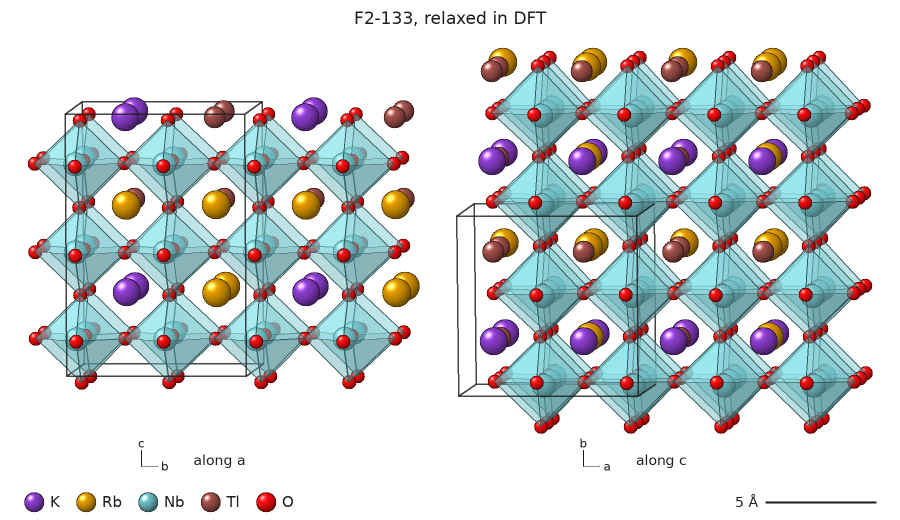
F2-133, relaxed in DFT, seen along a (left) and along c (right), with its conventional cell outlined. Polyhedra are drawn round Nb, and the bonds of K, Rb and Tl are left out.

Volume 13.36 Å³/atom. Energy +0.6 meV/atom above DFT's lowest, where the learned potential had +1.8 above its own lowest of these.
On the final k-mesh, 3×3×2, the largest force is 0.015 eV/Å.
The gap is 1.61 eV, and direct.
The valence top lies at k = (0.000, 0.000, 0.000) in the calculated cell's axes, and is 51% O p and 44% Tl s. Its inverse masses along x, y and z are 0.88, 0.87 and 0.63 per electron mass.
The conduction bottom lies at k = (0.000, 0.000, 0.000) in the calculated cell's axes, and is 85% Nb d and 10% O p. Its inverse masses along x, y and z are 1.24, 1.17 and 2.66 per electron mass.
The relaxation and the bands in r²SCAN+rVV10 took 18293 s on 60 CPU cores (Intel(R) Xeon(R) Processor).
In our DFT code, on that code's own k-mesh, r²SCAN without rVV10 gives a gap of 1.62 eV and the hybrid with 18.9% exact exchange 2.76 eV. That share is 1/ε∞, with ε∞ = 5.30 from r²SCAN's linear response for a separately relaxed structure of the compound. Adding the shift gives 2.75 eV.
The density of states per eV and atom, smeared by 0.1 eV, against the energy in eV from the valence top. An orbital's share counts only what lies in the atoms' spheres. Energies with no states are left out. Columns: total, O p, Tl s, Tl p, Nb s, Nb d, K d.
-6.4: 0.06 0.02 0.01 0.00 0.00 0.01 0.00
-6.2: 0.32 0.14 0.02 0.00 0.01 0.06 0.00
-6.0: 0.62 0.29 0.04 0.00 0.02 0.12 0.00
-5.8: 0.45 0.21 0.03 0.00 0.02 0.07 0.00
-5.6: 0.45 0.23 0.01 0.00 0.02 0.08 0.00
-5.4: 0.64 0.34 0.01 0.00 0.03 0.12 0.00
-5.2: 0.67 0.36 0.01 0.00 0.05 0.10 0.00
-5.0: 0.46 0.24 0.00 0.00 0.04 0.05 0.00
-4.8: 0.43 0.21 0.00 0.00 0.03 0.05 0.00
-4.6: 0.54 0.27 0.00 0.00 0.02 0.06 0.00
-4.4: 0.77 0.39 0.00 0.00 0.02 0.09 0.00
-4.2: 0.81 0.42 0.00 0.00 0.02 0.10 0.00
-4.0: 0.74 0.39 0.00 0.00 0.01 0.08 0.00
-3.8: 0.95 0.52 0.00 0.00 0.01 0.11 0.00
-3.6: 0.89 0.49 0.00 0.00 0.01 0.09 0.00
-3.4: 0.78 0.45 0.00 0.00 0.02 0.07 0.00
-3.2: 0.69 0.41 0.00 0.00 0.02 0.05 0.00
-3.0: 0.69 0.42 0.01 0.00 0.02 0.04 0.00
-2.8: 0.69 0.43 0.01 0.00 0.01 0.03 0.00
-2.6: 0.54 0.35 0.00 0.00 0.01 0.02 0.00
-2.4: 0.91 0.61 0.01 0.00 0.01 0.03 0.00
-2.2: 1.04 0.72 0.01 0.00 0.01 0.03 0.00
-2.0: 1.48 1.05 0.00 0.00 0.00 0.02 0.00
-1.8: 0.85 0.61 0.00 0.00 0.00 0.01 0.00
-1.6: 0.36 0.27 0.00 0.00 0.00 0.00 0.00
-1.4: 0.69 0.52 0.00 0.00 0.00 0.00 0.00
-1.2: 0.37 0.29 0.00 0.00 0.00 0.00 0.00
-1.0: 0.11 0.08 0.01 0.00 0.00 0.00 0.00
-0.8: 0.18 0.07 0.07 0.00 0.00 0.01 0.00
-0.6: 0.17 0.06 0.07 0.00 0.00 0.01 0.00
-0.4: 0.18 0.07 0.07 0.00 0.00 0.01 0.00
-0.2: 0.10 0.04 0.04 0.00 0.00 0.00 0.00
0.0: 0.03 0.01 0.01 0.00 0.00 0.00 0.00
1.6: 0.01 0.00 0.00 0.00 0.00 0.01 0.00
1.8: 0.07 0.01 0.00 0.00 0.00 0.04 0.00
2.0: 0.12 0.01 0.00 0.00 0.00 0.07 0.00
2.2: 0.27 0.03 0.00 0.00 0.00 0.16 0.00
2.4: 0.45 0.06 0.00 0.00 0.00 0.26 0.00
2.6: 0.43 0.06 0.00 0.00 0.00 0.25 0.00
2.8: 0.15 0.02 0.00 0.00 0.00 0.08 0.00
3.0: 0.16 0.03 0.00 0.00 0.00 0.09 0.00
3.2: 0.70 0.13 0.00 0.00 0.00 0.41 0.00
3.4: 0.84 0.15 0.00 0.00 0.00 0.49 0.00
3.6: 0.54 0.11 0.00 0.00 0.00 0.32 0.00
3.8: 0.78 0.16 0.00 0.00 0.00 0.46 0.00
4.0: 0.57 0.11 0.00 0.00 0.00 0.34 0.00
4.2: 0.42 0.08 0.00 0.00 0.00 0.26 0.00
4.4: 0.31 0.06 0.00 0.00 0.00 0.19 0.00
4.6: 0.14 0.03 0.00 0.00 0.00 0.09 0.00
4.8: 0.04 0.01 0.00 0.00 0.00 0.03 0.00
5.0: 0.07 0.00 0.00 0.00 0.00 0.05 0.00
5.2: 0.11 0.01 0.00 0.00 0.00 0.07 0.00
5.4: 0.19 0.01 0.00 0.02 0.01 0.08 0.00
5.6: 0.33 0.03 0.00 0.03 0.01 0.15 0.00
5.8: 0.38 0.04 0.00 0.05 0.01 0.14 0.00
6.0: 0.23 0.03 0.00 0.04 0.00 0.07 0.00
6.2: 0.19 0.03 0.00 0.02 0.00 0.07 0.00
6.4: 0.55 0.08 0.00 0.07 0.01 0.19 0.00
6.6: 0.47 0.07 0.00 0.06 0.00 0.18 0.00
6.8: 0.40 0.06 0.00 0.06 0.01 0.13 0.00
7.0: 0.44 0.07 0.00 0.10 0.01 0.09 0.00
7.2: 0.23 0.03 0.00 0.06 0.00 0.04 0.00
7.4: 0.29 0.04 0.00 0.05 0.01 0.10 0.00
7.6: 0.21 0.04 0.00 0.02 0.01 0.09 0.00
7.8: 0.28 0.05 0.00 0.01 0.02 0.13 0.00
8.0: 0.28 0.04 0.00 0.03 0.01 0.09 0.01
8.2: 0.24 0.03 0.00 0.02 0.01 0.05 0.02
8.4: 0.33 0.06 0.00 0.01 0.01 0.10 0.02
8.6: 0.34 0.06 0.00 0.00 0.00 0.09 0.03
8.8: 0.46 0.07 0.00 0.01 0.00 0.09 0.06

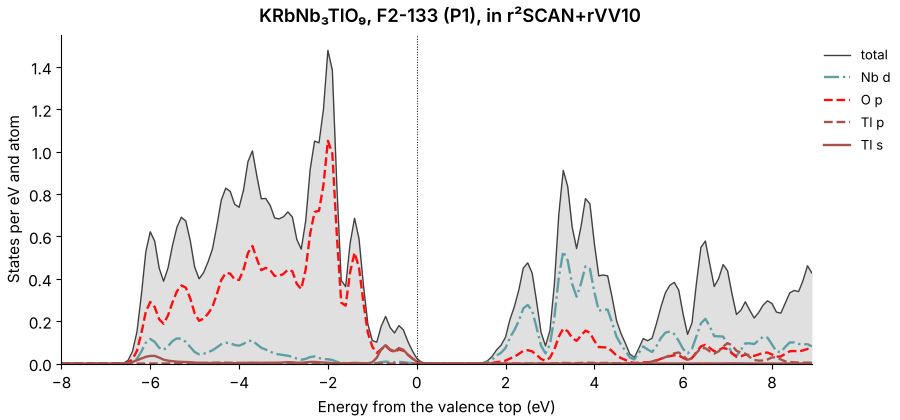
Density of states of F2-133, smeared by 0.1 eV. The gap on the k-mesh is 1.61 eV. The valence top has most weight on O p, and the conduction bottom on Nb d. No bands along a path were calculated for this cell of 60 atoms.
